# The electronic properties of each polymorph of Cs8Na8LiGaCuAgCl20

The nominal charges in Cs8Na8LiGaCuAgCl20 are Cs +1, Na +1, Li +1, Ga +1, Cu +1, Ag +1 and Cl -1. A search with a learned interatomic potential found its low states, of which a few were chosen to stand for the rest. The states were relaxed in DFT (VASP 6.6.1, r²SCAN+rVV10, PAW, a cutoff of 600 eV, no spin-orbit coupling and no U), keeping their symmetry. They were picked by the potential's energies, as the lowest states of the close polymorphs and of some unlike ones, with samples of the orderings, so some low states are left out. The relaxations used a coarser k-mesh than the final energies and bands. A structure is given by its space group, its conventional cell in Å and degrees, and one atom of each site, with its Wyckoff position and fractional coordinates. Wave vectors and meshes refer to the primitive cell that was calculated, which isn't always the one printed. An atom's neighbours are those within 1.2 times the distance of its nearest, with each distance scaled by the two atoms' covalent radii, and any within the sum of those radii.

The states, with their space group (at a looser tolerance than in the listed structures), their energy in meV per atom above the lowest in DFT and in the learned potential, their volume in Å³/atom, and their r²SCAN+rVV10 gap in eV:
F1-1 (one ordering of polymorph F2), P1: 0.0, 0.0, 28.97, 3.08 (6.28 in the hybrid)
F2-1 (one ordering of polymorph F2), P1: 0.0, 0.0, 28.98, 3.08 (6.28 in the hybrid)
F1-2 (an ordering of polymorph F2), P1: +0.9, +0.5, 29.06, 3.20 (5.99 in the hybrid)
F1-6 (an ordering of polymorph F2), P1: +3.3, +2.8, 29.29, 3.27 (6.02 in the hybrid)
F2-8 (an ordering of polymorph F2), P1: +4.0, +2.1, 29.07, 2.72 (6.33 in the hybrid)
F2-50 (an ordering of polymorph F2), P1: +4.8, +4.7, 29.20, 3.09 (5.95 in the hybrid)
S227 (an ordered state), P1: +8.2, +7.7, 27.77, 2.86 (6.28 in the hybrid)
F1-8 (an ordering of polymorph F2), P1: +8.2, +6.2, 29.18, 2.64 (6.25 in the hybrid)
S353 (an ordered state), P1: +9.7, +9.6, 29.82, 3.04 (5.86 in the hybrid)
F3-1 (one ordering of polymorph F3), P1: +10.1, +3.9, 28.86, 2.92 (6.42 in the hybrid)
S250 (an ordered state), P1: +10.9, +8.1, 29.53, 3.04 (6.35 in the hybrid)
F2-134 (an ordering of polymorph F2), P1: +11.1, +9.2, 29.28, 2.64 (6.28 in the hybrid)
S412 (an ordered state), P1: +11.2, +10.8, 27.74, 2.79 (6.25 in the hybrid)
S423 (an ordered state), P1: +11.3, +10.9, 29.01, 3.49 (6.29 in the hybrid)
F3-21 (an ordering of polymorph F3), P1: +11.8, +5.7, 28.72, 2.94 (6.31 in the hybrid)
S383 (an ordered state), P1: +12.3, +10.1, 29.41, 3.43 (6.19 in the hybrid)
F3-125 (an ordering of polymorph F3), P1: +12.9, +7.5, 28.74, 2.86 (6.26 in the hybrid)
S339 (an ordered state of polymorph F3), P1: +13.7, +9.4, 29.05, 2.95 (6.26 in the hybrid)
F3-201 (an ordering of polymorph F3), P1: +14.7, +8.7, 28.86, 2.77 (6.18 in the hybrid)
S839 (an ordered state), P1: +19.4, +18.1, 29.76, 3.20 (6.38 in the hybrid)
F1-SQS (a special quasirandom structure of polymorph F2), P1: +24.0, +21.4, 29.70, 3.09 (5.63 in the hybrid)
S2202 (an ordered state), P1: +39.6, +32.8, 29.70, 1.96 (5.30 in the hybrid)
The hybrid's share of exact exchange is 1/ε∞. For S227, S339, S839, S2202, F1-6, F1-2, F1-8, F2-1, F2-50, F2-134, F2-8, F3-1, F3-125, F3-201, F3-21, S250, S353, S383, S412 and S423 it was taken from another low structure's ε∞. Any other ordering takes its framework's.

The polymorphs in DFT, with the static energy of the lowest state calculated for each, in meV per atom above the lowest of all and then against the competing mixture:
F2: 0.0, +80.2
S227: +8.2, +88.4
S353: +9.7, +89.9
F3: +10.1, +90.3
S250: +10.9, +91.2
S412: +11.2, +91.4
S423: +11.3, +91.6
S383: +12.3, +92.5
S839: +19.4, +99.7
S2202: +39.6, +119.8
In static DFT Cs8Na8LiGaCuAgCl20 lies 80.2 meV/atom above Cs2LiCl3, NaCl, CsCl, Cu, Ag and CsGaCl4, which are DFT's lowest mixture of the solids that the potential put in a mixture at any temperature. With the potential's free energies shifted by DFT, the lowest polymorph with DFT and its free energy above the products in meV per atom are F2 at +77.7 at 100 K, F2 at +73.9 at 300 K, F2 at +70.7 at 450 K, F2 at +67.4 at 600 K and F3 at +58.2 at 900 K. On that basis, at 100, 300 and 450 K Cs8Na8LiGaCuAgCl20 is unstable, and would split into Ag, Cs2LiCl3, CsCl, CsGaCl4, Cu and NaCl; at 600 and 900 K it is unstable, and would split into Ag, CsCl, CsGaCl4, Cu, Na2LiCl3 and NaCl.

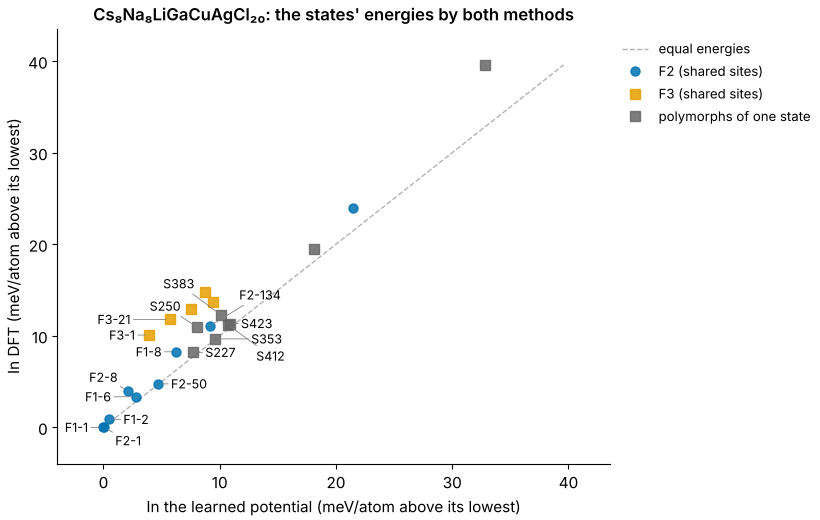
The static energies of the 22 states relaxed in r²SCAN+rVV10 against the learned potential's, by polymorph. Both put F1-1 lowest. After a common shift the two differ by 2.3 meV/atom, as a root mean square.

## Each polymorph's properties

Each polymorph has its own properties, averaged over its own orderings and no others. An ordering's share is the potential's, for all the orderings that it stands for, times the Boltzmann factor of what DFT changes in the energy of its cell. Where one ordering's DFT energy is rough, its polymorph keeps the potential's shares, and DFT moves no weight. An error of 1 meV per atom in a large cell is several kT, so DFT's shares can fall on one ordering by chance, and the average under the potential's own shares follows in brackets. The spread is that over the orderings. The polymorphs' properties are for static structures, with no thermal expansion and no shift of the gap by vibrations.

Polymorph F2 at 100 K: F2-1 100%. That is 1.0 effective orderings, and DFT moved 0.7% of the weight.
volume: 28.98 Å³/atom, spread 0.00 (28.98)
r²SCAN+rVV10 gap: 3.078 eV, spread 0.000 (3.075)
r²SCAN+rVV10 direct gap: 3.078 eV, spread 0.000 (3.076)
gap in the hybrid: 6.278 eV, spread 0.000 (6.278)
mean inverse hole mass: 0.01 per electron mass, spread 0.00 (0.01)
mean inverse electron mass: 0.20 per electron mass, spread 0.00 (0.20)

Polymorph F2 at 200 K: F2-1 100%. That is 1.0 effective orderings, and DFT moved 11% of the weight.
volume: 28.98 Å³/atom, spread 0.01 (28.99)
r²SCAN+rVV10 gap: 3.078 eV, spread 0.013 (3.037)
r²SCAN+rVV10 direct gap: 3.078 eV, spread 0.013 (3.039)
gap in the hybrid: 6.278 eV, spread 0.012 (6.283)
mean inverse hole mass: 0.01 per electron mass, spread 0.00 (0.01)
mean inverse electron mass: 0.20 per electron mass, spread 0.02 (0.21)

Polymorph F2 at 450 K: F2-1 74%, F2-50 17%, F2-8 9.0%. That is 1.7 effective orderings, and DFT moved 33% of the weight.
volume: 29.03 Å³/atom, spread 0.08 (29.05)
r²SCAN+rVV10 gap: 3.048 eV, spread 0.103 (2.930)
r²SCAN+rVV10 direct gap: 3.061 eV, spread 0.108 (2.942)
gap in the hybrid: 6.226 eV, spread 0.126 (6.260)
mean inverse hole mass: 0.02 per electron mass, spread 0.03 (0.02)
mean inverse electron mass: 0.28 per electron mass, spread 0.15 (0.27)

Polymorph F2 at 600 K: F2-1 49%, F2-50 35%, F2-8 16%. That is 2.6 effective orderings, and DFT moved 30% of the weight.
volume: 29.07 Å³/atom, spread 0.10 (29.08)
r²SCAN+rVV10 gap: 3.024 eV, spread 0.135 (2.916)
r²SCAN+rVV10 direct gap: 3.049 eV, spread 0.147 (2.935)
gap in the hybrid: 6.173 eV, spread 0.161 (6.224)
mean inverse hole mass: 0.04 per electron mass, spread 0.04 (0.03)
mean inverse electron mass: 0.35 per electron mass, spread 0.19 (0.32)

Polymorph F2 at 750 K: F2-50 46%, F2-1 33%, F2-8 19%, F2-134 2.4%. That is 2.8 effective orderings, and DFT moved 25% of the weight.
volume: 29.11 Å³/atom, spread 0.10 (29.11)
r²SCAN+rVV10 gap: 3.007 eV, spread 0.153 (2.912)
r²SCAN+rVV10 direct gap: 3.039 eV, spread 0.169 (2.938)
gap in the hybrid: 6.138 eV, spread 0.171 (6.195)
mean inverse hole mass: 0.05 per electron mass, spread 0.04 (0.04)
mean inverse electron mass: 0.40 per electron mass, spread 0.19 (0.35)

Polymorph F2 at 900 K: F2-50 52%, F2-1 23%, F2-8 20%, F2-134 5.1%. That is 2.8 effective orderings, and DFT moved 22% of the weight.
volume: 29.13 Å³/atom, spread 0.10 (29.13)
r²SCAN+rVV10 gap: 2.992 eV, spread 0.167 (2.908)
r²SCAN+rVV10 direct gap: 3.029 eV, spread 0.185 (2.937)
gap in the hybrid: 6.120 eV, spread 0.173 (6.176)
mean inverse hole mass: 0.06 per electron mass, spread 0.04 (0.05)
mean inverse electron mass: 0.42 per electron mass, spread 0.19 (0.37)

Polymorph F2 at 1050 K: F2-50 54%, F2-8 20%, F2-1 17%, F2-134 8.7%. That is 2.7 effective orderings, and DFT moved 19% of the weight.
volume: 29.14 Å³/atom, spread 0.09 (29.14)
r²SCAN+rVV10 gap: 2.977 eV, spread 0.178 (2.901)
r²SCAN+rVV10 direct gap: 3.016 eV, spread 0.199 (2.932)
gap in the hybrid: 6.113 eV, spread 0.173 (6.166)
mean inverse hole mass: 0.06 per electron mass, spread 0.04 (0.05)
mean inverse electron mass: 0.43 per electron mass, spread 0.19 (0.38)

Polymorph F2 at 1200 K: F2-50 54%, F2-8 19%, F2-1 14%, F2-134 13%. That is 2.7 effective orderings, and DFT moved 17% of the weight.
volume: 29.16 Å³/atom, spread 0.09 (29.16)
r²SCAN+rVV10 gap: 2.961 eV, spread 0.189 (2.891)
r²SCAN+rVV10 direct gap: 3.000 eV, spread 0.210 (2.924)
gap in the hybrid: 6.112 eV, spread 0.173 (6.161)
mean inverse hole mass: 0.06 per electron mass, spread 0.04 (0.05)
mean inverse electron mass: 0.44 per electron mass, spread 0.18 (0.39)

Polymorph F2 at 1500 K: F2-50 51%, F2-134 22%, F2-8 18%, F2-1 9.0%. That is 2.8 effective orderings, and DFT moved 14% of the weight.
volume: 29.18 Å³/atom, spread 0.09 (29.18)
r²SCAN+rVV10 gap: 2.925 eV, spread 0.205 (2.866)
r²SCAN+rVV10 direct gap: 2.965 eV, spread 0.228 (2.899)
gap in the hybrid: 6.120 eV, spread 0.172 (6.162)
mean inverse hole mass: 0.06 per electron mass, spread 0.04 (0.06)
mean inverse electron mass: 0.43 per electron mass, spread 0.18 (0.39)

Polymorph F2 at 1800 K: F2-50 46%, F2-134 32%, F2-8 15%, F2-1 6.3%. That is 2.9 effective orderings, and DFT moved 12% of the weight.
volume: 29.19 Å³/atom, spread 0.09 (29.20)
r²SCAN+rVV10 gap: 2.889 eV, spread 0.215 (2.838)
r²SCAN+rVV10 direct gap: 2.925 eV, spread 0.239 (2.869)
gap in the hybrid: 6.136 eV, spread 0.170 (6.171)
mean inverse hole mass: 0.06 per electron mass, spread 0.03 (0.06)
mean inverse electron mass: 0.41 per electron mass, spread 0.18 (0.38)

Polymorph S227, which is taken as one ordered structure:
volume: 27.77 Å³/atom
r²SCAN+rVV10 gap: 2.864 eV
r²SCAN+rVV10 direct gap: 2.866 eV
gap in the hybrid: 6.282 eV
mean inverse hole mass: 0.01 per electron mass
mean inverse electron mass: 1.18 per electron mass

Polymorph S353, which is taken as one ordered structure:
volume: 29.82 Å³/atom
r²SCAN+rVV10 gap: 3.041 eV
r²SCAN+rVV10 direct gap: 3.045 eV
gap in the hybrid: 5.859 eV
mean inverse hole mass: 0.08 per electron mass
mean inverse electron mass: 0.61 per electron mass

Polymorph F3 at 100 K: F3-1 96%, F3-21 3.6%. That is 1.1 effective orderings, and DFT moved 1.4% of the weight.
volume: 28.85 Å³/atom, spread 0.02 (28.85)
r²SCAN+rVV10 gap: 2.923 eV, spread 0.004 (2.923)
r²SCAN+rVV10 direct gap: 2.929 eV, spread 0.004 (2.929)
gap in the hybrid: 6.419 eV, spread 0.021 (6.421)
mean inverse hole mass: 0.01 per electron mass, spread 0.00 (0.01)
mean inverse electron mass: 0.46 per electron mass, spread 0.14 (0.45)

Polymorph F3 at 200 K: F3-1 63%, F3-21 27%, F3-125 9.4%. That is 2.1 effective orderings, and DFT moved 10% of the weight.
volume: 28.81 Å³/atom, spread 0.06 (28.82)
r²SCAN+rVV10 gap: 2.922 eV, spread 0.022 (2.926)
r²SCAN+rVV10 direct gap: 2.925 eV, spread 0.022 (2.930)
gap in the hybrid: 6.378 eV, spread 0.061 (6.393)
mean inverse hole mass: 0.01 per electron mass, spread 0.01 (0.01)
mean inverse electron mass: 0.71 per electron mass, spread 0.36 (0.63)

Polymorph F3 at 300 K: F3-21 39%, F3-1 36%, F3-125 25%. That is 3.0 effective orderings, and DFT moved 15% of the weight.
volume: 28.78 Å³/atom, spread 0.06 (28.79)
r²SCAN+rVV10 gap: 2.913 eV, spread 0.035 (2.923)
r²SCAN+rVV10 direct gap: 2.915 eV, spread 0.035 (2.926)
gap in the hybrid: 6.339 eV, spread 0.067 (6.358)
mean inverse hole mass: 0.02 per electron mass, spread 0.01 (0.02)
mean inverse electron mass: 0.92 per electron mass, spread 0.36 (0.83)

Polymorph F3 at 450 K: F3-21 40%, F3-125 37%, F3-1 19%, F3-201 4.5%. That is 3.0 effective orderings, and DFT moved 15% of the weight.
volume: 28.76 Å³/atom, spread 0.05 (28.77)
r²SCAN+rVV10 gap: 2.900 eV, spread 0.046 (2.910)
r²SCAN+rVV10 direct gap: 2.901 eV, spread 0.046 (2.911)
gap in the hybrid: 6.309 eV, spread 0.064 (6.323)
mean inverse hole mass: 0.02 per electron mass, spread 0.01 (0.02)
mean inverse electron mass: 1.06 per electron mass, spread 0.30 (1.00)

Polymorph F3 at 600 K: F3-125 41%, F3-21 37%, F3-1 12%, F3-201 10%. That is 3.1 effective orderings, and DFT moved 12% of the weight.
volume: 28.76 Å³/atom, spread 0.05 (28.77)
r²SCAN+rVV10 gap: 2.888 eV, spread 0.054 (2.895)
r²SCAN+rVV10 direct gap: 2.889 eV, spread 0.054 (2.896)
gap in the hybrid: 6.292 eV, spread 0.064 (6.300)
mean inverse hole mass: 0.02 per electron mass, spread 0.01 (0.02)
mean inverse electron mass: 1.12 per electron mass, spread 0.27 (1.09)

Polymorph F3 at 750 K: F3-125 41%, F3-21 33%, F3-201 17%, F3-1 9.1%. That is 3.2 effective orderings, and DFT moved 10% of the weight.
volume: 28.77 Å³/atom, spread 0.05 (28.77)
r²SCAN+rVV10 gap: 2.877 eV, spread 0.060 (2.881)
r²SCAN+rVV10 direct gap: 2.878 eV, spread 0.060 (2.882)
gap in the hybrid: 6.279 eV, spread 0.065 (6.284)
mean inverse hole mass: 0.03 per electron mass, spread 0.01 (0.02)
mean inverse electron mass: 1.16 per electron mass, spread 0.25 (1.15)

Polymorph F3 at 900 K: F3-125 40%, F3-21 30%, F3-201 23%, F3-1 7.1%. That is 3.2 effective orderings, and DFT moved 7.9% of the weight.
volume: 28.77 Å³/atom, spread 0.06 (28.78)
r²SCAN+rVV10 gap: 2.868 eV, spread 0.064 (2.869)
r²SCAN+rVV10 direct gap: 2.869 eV, spread 0.063 (2.871)
gap in the hybrid: 6.269 eV, spread 0.065 (6.271)
mean inverse hole mass: 0.03 per electron mass, spread 0.01 (0.02)
mean inverse electron mass: 1.20 per electron mass, spread 0.23 (1.19)

Polymorph F3 at 1050 K: F3-125 38%, F3-201 29%, F3-21 27%, F3-1 5.8%. That is 3.3 effective orderings, and DFT moved 6.6% of the weight.
volume: 28.78 Å³/atom, spread 0.06 (28.78)
r²SCAN+rVV10 gap: 2.859 eV, spread 0.066 (2.860)
r²SCAN+rVV10 direct gap: 2.860 eV, spread 0.066 (2.861)
gap in the hybrid: 6.260 eV, spread 0.066 (6.261)
mean inverse hole mass: 0.03 per electron mass, spread 0.01 (0.02)
mean inverse electron mass: 1.22 per electron mass, spread 0.22 (1.22)

Polymorph F3 at 1200 K: F3-125 36%, F3-201 35%, F3-21 25%, F3-1 4.9%. That is 3.2 effective orderings, and DFT moved 5.6% of the weight.
volume: 28.78 Å³/atom, spread 0.06 (28.79)
r²SCAN+rVV10 gap: 2.851 eV, spread 0.068 (2.851)
r²SCAN+rVV10 direct gap: 2.853 eV, spread 0.067 (2.853)
gap in the hybrid: 6.253 eV, spread 0.066 (6.253)
mean inverse hole mass: 0.02 per electron mass, spread 0.01 (0.02)
mean inverse electron mass: 1.24 per electron mass, spread 0.21 (1.24)

Polymorph F3 at 1500 K: F3-201 44%, F3-125 32%, F3-21 21%, F3-1 3.7%. That is 3.0 effective orderings, and DFT moved 4.2% of the weight.
volume: 28.79 Å³/atom, spread 0.06 (28.80)
r²SCAN+rVV10 gap: 2.839 eV, spread 0.068 (2.838)
r²SCAN+rVV10 direct gap: 2.840 eV, spread 0.068 (2.840)
gap in the hybrid: 6.241 eV, spread 0.065 (6.240)
mean inverse hole mass: 0.02 per electron mass, spread 0.01 (0.02)
mean inverse electron mass: 1.27 per electron mass, spread 0.20 (1.27)

Polymorph F3 at 1800 K: F3-201 51%, F3-125 28%, F3-21 18%, F3-1 2.9%. That is 2.7 effective orderings, and DFT moved 3.2% of the weight.
volume: 28.80 Å³/atom, spread 0.06 (28.81)
r²SCAN+rVV10 gap: 2.830 eV, spread 0.068 (2.829)
r²SCAN+rVV10 direct gap: 2.831 eV, spread 0.067 (2.830)
gap in the hybrid: 6.232 eV, spread 0.063 (6.231)
mean inverse hole mass: 0.02 per electron mass, spread 0.01 (0.02)
mean inverse electron mass: 1.29 per electron mass, spread 0.19 (1.30)

Polymorph S250, which is taken as one ordered structure:
volume: 29.53 Å³/atom
r²SCAN+rVV10 gap: 3.039 eV
r²SCAN+rVV10 direct gap: 3.040 eV
gap in the hybrid: 6.347 eV
mean inverse hole mass: 0.01 per electron mass
mean inverse electron mass: 0.61 per electron mass

Polymorph S412, which is taken as one ordered structure:
volume: 27.74 Å³/atom
r²SCAN+rVV10 gap: 2.791 eV
r²SCAN+rVV10 direct gap: 2.792 eV
gap in the hybrid: 6.249 eV
mean inverse hole mass: 0.01 per electron mass
mean inverse electron mass: 1.06 per electron mass

Polymorph S423, which is taken as one ordered structure:
volume: 29.01 Å³/atom
r²SCAN+rVV10 gap: 3.492 eV
r²SCAN+rVV10 direct gap: 3.495 eV
gap in the hybrid: 6.288 eV
mean inverse hole mass: 0.01 per electron mass
mean inverse electron mass: 0.27 per electron mass

Polymorph S383, which is taken as one ordered structure:
volume: 29.41 Å³/atom
r²SCAN+rVV10 gap: 3.427 eV
r²SCAN+rVV10 direct gap: 3.435 eV
gap in the hybrid: 6.187 eV
mean inverse hole mass: 0.02 per electron mass
mean inverse electron mass: 0.50 per electron mass

Polymorph S839, which is taken as one ordered structure:
volume: 29.76 Å³/atom
r²SCAN+rVV10 gap: 3.202 eV
r²SCAN+rVV10 direct gap: 3.202 eV
gap in the hybrid: 6.382 eV
mean inverse hole mass: 0.01 per electron mass
mean inverse electron mass: 0.61 per electron mass

Polymorph S2202, which is taken as one ordered structure:
volume: 29.70 Å³/atom
r²SCAN+rVV10 gap: 1.958 eV
r²SCAN+rVV10 direct gap: 1.965 eV
gap in the hybrid: 5.295 eV
mean inverse hole mass: 0.01 per electron mass
mean inverse electron mass: 1.17 per electron mass

The average r²SCAN+rVV10 gap of polymorph F2 at 900 K, as each ordering's share times its value:
F2-50: 0.5155 × 3.092 = 1.5942
F2-1: 0.2325 × 3.078 = 0.7156
F2-8: 0.2005 × 2.724 = 0.5462
F2-134: 0.0515 × 2.635 = 0.1356
The sum is 2.9917 over shares of 1.0000, which gives 2.992 eV.

The average r²SCAN+rVV10 gap of polymorph F3 at 300 K, as each ordering's share times its value:
F3-21: 0.3886 × 2.941 = 1.1428
F3-1: 0.3566 × 2.923 = 1.0422
F3-125: 0.2464 × 2.860 = 0.7047
F3-201: 0.0084 × 2.769 = 0.0233
The sum is 2.9129 over shares of 1.0000, which gives 2.913 eV.

The average r²SCAN+rVV10 gap of polymorph F3 at 900 K, as each ordering's share times its value:
F3-125: 0.4000 × 2.860 = 1.1439
F3-21: 0.2992 × 2.941 = 0.8799
F3-201: 0.2300 × 2.769 = 0.6368
F3-1: 0.0708 × 2.923 = 0.2071
The sum is 2.8677 over shares of 1.0001, which gives 2.868 eV.

The mean density of states of polymorph F2 at 300 K, per eV and atom, every 0.2 eV from -8 eV, with each ordering's valence top or Fermi level at 0:
2.50 1.77 0.33 0.00 0.00 0.00 0.01 0.18 0.06 0.00 0.00 0.00 0.00 0.00 0.01 0.16 0.10 0.05 0.47 0.72 0.60 0.81 0.80 1.17 1.49 1.60 1.60 1.82 2.08 1.61 0.64 0.15 0.14 0.00 0.00 0.08 0.25 0.46 0.20 0.19 0.29 0.03 0.00 0.00 0.00 0.00 0.00 0.00 0.00 0.00 0.00 0.00 0.00 0.00 0.01 0.10 0.15 0.11 0.18 0.18 0.10 0.16 0.18 0.31 0.45 0.60 0.70 0.67 0.74 0.71 0.68 0.78 0.80

The mean density of states of polymorph F2 at 900 K, per eV and atom, every 0.2 eV from -8 eV, with each ordering's valence top or Fermi level at 0:
1.99 0.92 0.10 0.01 0.03 0.03 0.00 0.07 0.11 0.01 0.00 0.00 0.00 0.00 0.02 0.14 0.23 0.31 0.54 0.69 0.80 0.92 1.08 1.27 1.55 1.76 1.74 1.60 1.50 1.18 0.46 0.22 0.11 0.01 0.04 0.11 0.23 0.19 0.33 0.19 0.27 0.02 0.00 0.00 0.00 0.00 0.00 0.00 0.00 0.00 0.00 0.00 0.00 0.02 0.05 0.10 0.17 0.17 0.18 0.11 0.14 0.28 0.31 0.47 0.56 0.64 0.68 0.69 0.69 0.74 0.75 0.80 0.81

The mean density of states of polymorph F3 at 300 K, per eV and atom, every 0.2 eV from -8 eV, with each ordering's valence top or Fermi level at 0:
0.90 0.06 0.00 0.00 0.00 0.00 0.00 0.00 0.00 0.00 0.00 0.12 0.12 0.01 0.05 0.18 0.18 0.29 0.38 0.63 0.97 1.20 1.35 1.56 1.81 1.97 1.93 1.70 0.90 0.22 0.28 0.27 0.12 0.12 0.12 0.04 0.00 0.04 0.39 0.36 0.44 0.03 0.00 0.00 0.00 0.00 0.00 0.00 0.00 0.00 0.00 0.00 0.00 0.00 0.02 0.21 0.19 0.08 0.09 0.22 0.28 0.29 0.46 0.62 0.62 0.67 0.64 0.71 0.69 0.74 0.80 0.78 0.77 0.79

The mean density of states of polymorph F3 at 900 K, per eV and atom, every 0.2 eV from -8 eV, with each ordering's valence top or Fermi level at 0:
0.83 0.05 0.00 0.00 0.00 0.00 0.00 0.00 0.00 0.00 0.00 0.07 0.15 0.03 0.08 0.18 0.13 0.18 0.34 0.67 1.08 1.22 1.34 1.56 1.81 2.02 1.94 1.71 0.87 0.21 0.23 0.19 0.13 0.12 0.15 0.07 0.00 0.05 0.40 0.37 0.41 0.03 0.00 0.00 0.00 0.00 0.00 0.00 0.00 0.00 0.00 0.00 0.00 0.00 0.02 0.16 0.23 0.11 0.10 0.20 0.29 0.32 0.48 0.61 0.64 0.67 0.63 0.69 0.69 0.73 0.79 0.78 0.77 0.80

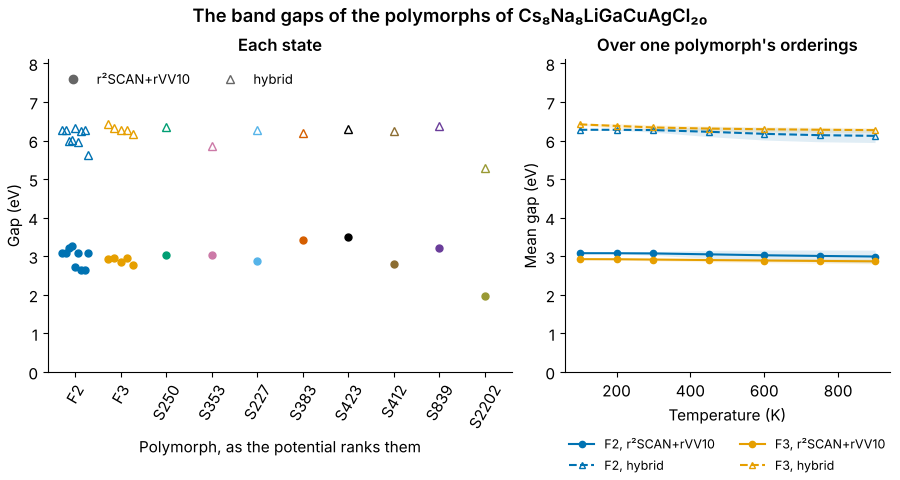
Left, the gaps of each polymorph's states that have DFT, with the hybrid's as triangles; in r²SCAN+rVV10 F2 has 2.64 to 3.27 eV, counting the cell that began quasirandom. Right, each polymorph with shared sites averaged over its own static orderings alone, with their spread shaded. In r²SCAN+rVV10 F2 has 3.07 eV at 300 K and 2.99 at 900 K; F3 has 2.91 eV at 300 K and 2.87 at 900 K.

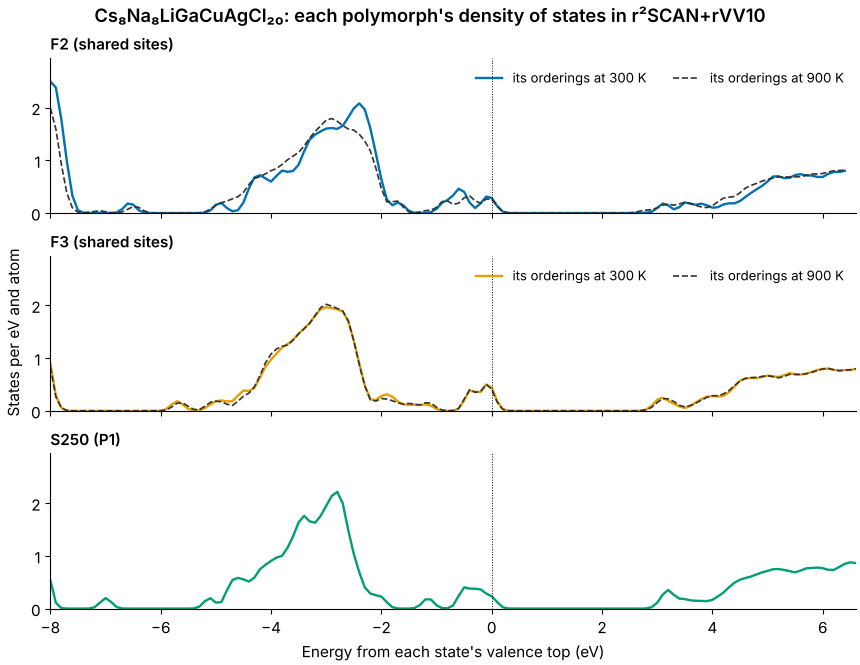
The density of states of F2, F3 and S250, the lowest 3 polymorphs in the potential at 300 K that have DFT. F2 and F3 are each averaged over its own static orderings, as weighted at 300 and 900 K. Each state's valence top is put at 0, and each is smeared by 0.1 eV.
